# Isotope shifts of the vibrations: Ba5Mg4Br18, polymorph S1

The nominal charges in Ba5Mg4Br18 are Ba +2, Mg +2 and Br -1.

The modes are from r²SCAN+rVV10, in our DFT code.

Changing an isotope changes the masses and leaves the force constants alone, so the shifts show which atoms each line belongs to. The dynamical matrix was built again from the force constants that were calculated for the vibrations at Γ, with each of the elements below in turn given another mass, and modes were paired by the overlap of their eigenvectors. A star marks a pair whose squared overlap is under 0.7, where the new mass mixes neighbouring modes and the shift means little. The masses are physical constants.

| Element | Usual mass (amu) | Substituted mass (amu) |
| --- | --- | --- |
| Mg | 24.305 | 25.983 |
| Br | 79.904 | 80.916 |
| Ba | 137.327 | 133.905 |

| cm⁻¹ | Symmetry | Mg's share (%), and shift with ²⁶Mg (cm⁻¹) | Br's share (%), and shift with ⁸¹Br (cm⁻¹) | Ba's share (%), and shift with ¹³⁴Ba (cm⁻¹) |
| --- | --- | --- | --- | --- |
| 26.6 | A | 3, -0.03 | 62, -0.10 | 35, 0.12 |
| 31.2 | A | 3, -0.03 | 56, -0.11 | 41, 0.16 |
| 34.3 | A | 6, -0.07 | 57, -0.12 | 37, 0.16 |
| 39.2 | A | 5, -0.07 | 64, -0.16 | 31, 0.15 |
| 41.7 | A | 3, -0.05 | 62, -0.16 | 34, 0.18 |
| 45.6 | A | 3, -0.04 | 70, -0.20 | 28, 0.16 |
| 47.4 | A | 2, -0.03 | 60, -0.18 | 38, 0.23 |
| 48.4 | A | 4, -0.07 | 64, -0.20 | 32, 0.19 |
| 52.4 | A | 2, -0.04 | 61, -0.20 | 37, 0.24 |
| 54.8 | A | 2, -0.04 | 64, -0.22 | 34, 0.24 |
| 56.4 | A | 1, -0.03 | 71, -0.26 | 28, 0.18 |
| 56.8 | A | 1, -0.03 | 48, -0.17 | 51, 0.38 |
| 58.9 | A | 1, -0.03 | 47, -0.17 | 52, 0.38 |
| 60.9 | A | 4, -0.08 | 60, -0.23 | 36, 0.28 |
| 63.4 | A | 3, -0.06 | 82, -0.33 | 15, 0.12 |
| 64.7 | A | 2, -0.04 | 57, -0.23 | 41, 0.34 |
| 67.0 | A | 3, -0.06 | 66, -0.28 | 31, 0.26 |
| 67.8 | A | 3, -0.08 | 67, -0.29 | 29, 0.25 |
| 69.8 | A | 2, -0.04 | 71, -0.31 | 27, 0.24 |
| 72.2 | A | 2, -0.05 | 73, -0.33 | 25, 0.23 |
| 73.3 | A | 6, -0.14 | 80, -0.37 | 15, 0.13 |
| 74.9 | A | 2, -0.06 | 69, -0.32 | 29, 0.28 |
| 75.3 | A | 4, -0.10 | 78, -0.37 | 18, 0.17 |
| 79.7 | A | 1, -0.02 | 84, -0.42 | 15, 0.16 |
| 81.3 | A | 1, -0.03 | 82, -0.42 | 17, 0.17 |
| 82.2 | A | 1, -0.04 | 82, -0.42 | 17, 0.17 |
| 83.9 | A | 2, -0.05 | 74, -0.39 | 24, 0.26 |
| 84.8 | A | 3, -0.07 | 66, -0.35 | 31, 0.34 |
| 87.7 | A | 2, -0.07 | 89, -0.49 | 9, 0.10 |
| 88.3 | A | 1, -0.02 | 83, -0.47 | 16, 0.17 |
| 89.8 | A | 3, -0.11 | 74, -0.42 | 23, 0.27 |
| 90.3 | A | 4, -0.11 | 80, -0.45 | 16, 0.19 |
| 92.4 | A | 4, -0.12 | 84, -0.49 | 12, 0.13 |
| 92.9 | A | 2, -0.07 | 80, -0.46 | 18, 0.22 |
| 94.7 | A | 1, -0.04 | 86, -0.51 | 13, 0.16 |
| 95.8 | A | 4, -0.13 | 81, -0.49 | 15, 0.19 |
| 96.8 | A | 2, -0.05 | 87, -0.53 | 12, 0.15 |
| 97.9 | A | 2, -0.06 | 81, -0.50 | 17, 0.21 |
| 98.9 | A | 5, -0.16 | 81, -0.50 | 15, 0.18 |
| 101.0 | A | 2, -0.07 | 82, -0.52 | 16, 0.21 |
| 103.2 | A | 2, -0.06 | 86, -0.56 | 12, 0.16 |
| 104.8 | A | 2, -0.06 | 70, -0.46 | 28, 0.37 |
| 105.6 | A | 2, -0.06 | 88, -0.58 | 11, 0.15 |
| 107.5 | A | 3, -0.10 | 91, -0.61 | 7, 0.09 |
| 109.8 | A | 1, -0.04 | 83, -0.58 | 16, 0.21 |
| 110.0 | A | 3, -0.12 | 80, -0.55 | 17, 0.25 |
| 114.1 | A | 2, -0.09 | 87, -0.62 | 11, 0.16 |
| 115.7 | A | 1, -0.04 | 82, -0.59 | 17, 0.25 |
| 118.9 | A | 2, -0.09 | 82, -0.61 | 16, 0.25 |
| 122.2 | A | 1, -0.04 | 82, -0.63 | 17, 0.27 |
| 122.6 | A | 3, -0.14 | 85, -0.65 | 12, 0.19 |
| 123.5 | A | 3, -0.15 | 84, -0.66 | 12, 0.19 |
| 123.7 | A | 2, -0.07 | 86, -0.67 | 12, 0.20 |
| 126.6 | A | 1, -0.04 | 90, -0.72 | 9, 0.14 |
| 128.0 | A | 2, -0.11 | 86, -0.69 | 12, 0.19 |
| 128.6 | A | 2, -0.07 | 84, -0.68 | 14, 0.24 |
| 129.3 | A | 3, -0.12 | 89, -0.72 | 9, 0.15 |
| 132.3 | A | 1, -0.04 | 78, -0.65 | 21, 0.36 |
| 134.1 | A | 2, -0.10 | 78, -0.66 | 20, 0.34 |
| 135.3 | A | 2, -0.07 | 85, -0.72 | 13, 0.23 |
| 138.2 | A | 1, -0.05 | 75, -0.65 | 24, 0.41 |
| 143.8 | A | 1, -0.05 | 87, -0.78 | 12, 0.23 |
| 144.9 | A | 2, -0.08 | 90, -0.82 | 9, 0.16 |
| 146.7 | A | 2, -0.13 | 89, -0.81 | 9, 0.18 |
| 151.5 | A | 3, -0.18 | 91, -0.86 | 6, 0.11 |
| 165.5 | A | 8, -0.78 | 75, -0.78 | 17, 0.36 |
| 171.0 | A | 65, -3.20 | 32, -0.33 | 3, 0.08 |
| 189.9 | A | 83, -5.16 | 14, -0.17 | 2, 0.06 |
| 204.4 | A | 84, -5.57 | 16, -0.20 | 1, 0.01 |
| 210.8 | A | 89, -6.14 | 9, -0.12 | 2, 0.06 |
| 225.1 | A | 88, -6.49 | 11, -0.15 | 1, 0.03 |
| 237.1 | A | 88, -6.81 | 12, -0.17 | 0, 0.01 |
| 239.1 | A | 88, -6.88 | 11, -0.16 | 1, 0.03 |
| 255.9 | A | 88, -7.36 | 11, -0.18 | 1, 0.03 |
| 263.4 | A | 90, -7.79 | 9, -0.15 | 1, 0.03 |
| 277.6 | A | 88, -8.00 | 11, -0.19 | 1, 0.03 |
| 282.2 | A | 87, -8.07 | 12, -0.21 | 0, 0.02 |
| 288.2 | A | 88, -8.31 | 11, -0.20 | 1, 0.02 |

For a small change of mass, or a mode that the element dominates, and unless the mode mixes with a near one of its own symmetry, a shift is close to ω[√(1 − s(1 − m/m′)) − 1], where m and m′ are the two masses and s is the element's share of the kinetic energy. That is exact for a diatomic molecule, and for any mode to first order in the change of mass. For the mode at 288 cm⁻¹ (A) with ²⁶Mg that is 288.2 × [√(1 − 0.881 × 0.0646) − 1] = -8.32 cm⁻¹, against -8.31 from the whole matrix. The shifts are harmonic, and leave out the change of volume and the disorder of a mixture of isotopes.

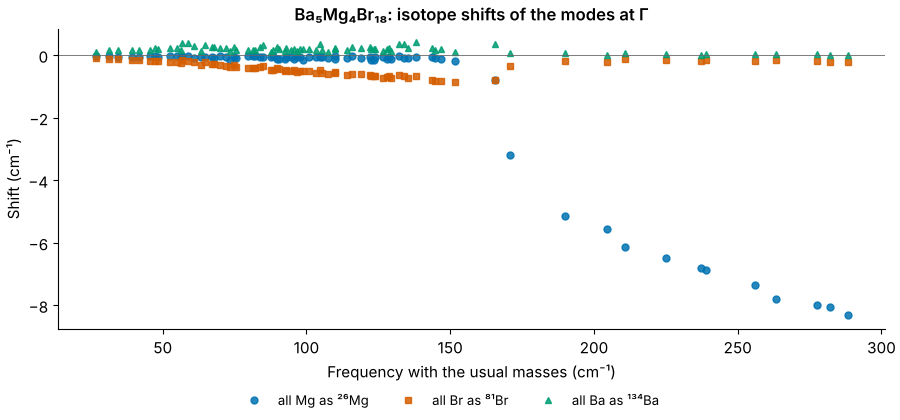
How far each real mode at Γ of polymorph S1 of Ba5Mg4Br18 moves when all atoms of one element are given another isotope's mass.
